# Photoelasticity: LiPa2Cr6CuO24, polymorph S134

The nominal charges in LiPa2Cr6CuO24 are Li +1, Pa +5, Cr +6, Cu +1 and O -2.

The modes are from r²SCAN+rVV10, and the response to a field from r²SCAN, in our DFT code.

A strain changes the refractive indices. The photoelastic tensor p is the slope of the inverse of ε∞ against the strain.

The relaxed cell was strained in each of the six ways, in both senses, with the atoms held at their fractional places. The stress in GPa, positive in tension, and the forces in eV/Å are from r²SCAN+rVV10 on a mesh of 7×5×5 k-points. ε∞ is from r²SCAN on a mesh of 5×3×3. That was only the starting mesh: at a gap of 0.70 eV our DFT code was left to choose the final one, which needn't settle ε∞ itself, and a finer start needn't end on a finer mesh. Shears are engineering strains, and tensors are listed as xx, yy, zz, yz, xz and xy. Our DFT code returned:

```
strain xx +1%
stress 3.1328 1.2779 0.9344 0.0085 -0.0261 0.0778
ε∞ 5.713537 5.847756 7.016842 0.069902 0.028645 -0.071128
Li1 -0.00943 0.01825 -0.00598
O1 0.21188 -0.18479 -0.06060
O2 0.01850 0.04849 0.02956
O3 -0.01862 -0.03981 -0.00173
O4 -0.20102 0.14488 0.04812
O5 -0.02663 0.03834 -0.05458
O6 0.03214 -0.02486 0.01856
O7 0.01086 -0.01107 0.00644
O8 -0.00980 0.01219 -0.00721
O9 -0.02929 0.01219 0.01701
O10 -0.07330 0.00727 0.00671
O11 0.08251 -0.01355 -0.00930
O12 0.02993 -0.00686 -0.02761
O13 -0.14631 0.04511 0.10708
O14 -0.45501 -0.13368 0.00456
O15 -0.37032 0.02015 -0.12980
O16 -0.20140 0.00447 0.14413
O17 0.06504 0.00688 -0.05055
O18 -0.19137 -0.11433 -0.01549
O19 0.17197 -0.05630 -0.10967
O20 0.19413 0.11339 0.01486
O21 0.19078 -0.00517 -0.14978
O22 -0.06522 -0.00454 0.05510
O23 0.55644 0.17274 0.00199
O24 0.36358 -0.02872 0.13683
Cr1 0.13429 -0.05242 0.36700
Cr2 -0.12378 0.04617 -0.37033
Cr3 -0.33221 -0.34222 0.01554
Cr4 0.04393 0.36284 0.08249
Cr5 -0.05323 -0.37619 -0.06366
Cr6 0.23408 0.36224 -0.01187
Cu1 -0.01458 -0.03574 0.01033
Pa1 -0.00080 -0.11300 -0.04325
Pa2 -0.01776 0.12768 0.04515

strain xx -1%
stress -3.3102 -1.3738 -0.9994 -0.0067 0.0308 -0.0910
ε∞ 5.622575 5.826435 6.996128 0.067779 0.027681 -0.078423
Li1 0.01019 -0.02059 0.00673
O1 -0.21518 0.19293 0.06322
O2 -0.01863 -0.04977 -0.03016
O3 0.01913 0.04097 0.00185
O4 0.20680 -0.15259 -0.05065
O5 0.02691 -0.03937 0.05727
O6 -0.03221 0.02642 -0.02072
O7 -0.00997 0.01059 -0.00708
O8 0.00924 -0.01185 0.00812
O9 0.03112 -0.01371 -0.01589
O10 0.07673 -0.01109 -0.00499
O11 -0.08610 0.01736 0.00877
O12 -0.03114 0.00775 0.02616
O13 0.15866 -0.05060 -0.11455
O14 0.48999 0.14438 -0.00294
O15 0.39965 -0.02259 0.14405
O16 0.21289 -0.00540 -0.15459
O17 -0.06953 -0.00817 0.05009
O18 0.20144 0.12152 0.01612
O19 -0.18522 0.06208 0.11740
O20 -0.20455 -0.12068 -0.01607
O21 -0.20026 0.00577 0.15954
O22 0.06948 0.00669 -0.05353
O23 -0.59699 -0.18948 -0.00143
O24 -0.38956 0.03171 -0.15052
Cr1 -0.15131 0.05997 -0.39858
Cr2 0.13604 -0.05299 0.40175
Cr3 0.36622 0.36820 -0.01321
Cr4 -0.04446 -0.38960 -0.08805
Cr5 0.05308 0.40326 0.06964
Cr6 -0.26347 -0.38859 0.00630
Cu1 0.01126 0.04340 -0.01208
Pa1 0.00111 0.12142 0.04674
Pa2 0.01863 -0.13735 -0.04868

strain yy +1%
stress 1.2797 2.7176 1.3718 -0.0728 0.0168 -0.1529
ε∞ 5.667531 5.877281 7.044052 0.066469 0.027974 -0.077007
Li1 -0.00100 -0.00279 -0.00606
O1 0.19009 -0.25500 -0.06551
O2 0.04010 0.32841 0.23933
O3 -0.03398 -0.27416 -0.16372
O4 -0.23021 0.23018 0.05942
O5 -0.04273 0.32240 -0.20423
O6 0.03954 -0.28031 0.14682
O7 0.01867 0.02856 0.10636
O8 -0.02293 -0.03171 -0.11456
O9 -0.01111 0.17018 -0.05685
O10 -0.06963 -0.28510 0.23133
O11 0.08668 0.26040 -0.22256
O12 0.00526 -0.17977 0.06639
O13 -0.05448 0.01477 0.09278
O14 -0.11773 -0.06624 -0.00047
O15 -0.00226 -0.01217 0.02509
O16 0.01708 0.03170 -0.02396
O17 0.01902 -0.00921 -0.08062
O18 -0.08096 -0.08076 -0.02427
O19 0.05904 -0.01670 -0.09125
O20 0.08705 0.08170 0.02419
O21 -0.01112 -0.02952 0.01642
O22 -0.02644 0.00856 0.07803
O23 0.14299 0.08241 0.00325
O24 -0.00148 0.01084 -0.02714
Cr1 -0.07022 0.12369 -0.41330
Cr2 0.05239 -0.17017 0.37712
Cr3 0.12121 -0.13292 -0.10007
Cr4 0.04722 -0.09947 0.14370
Cr5 -0.03010 0.05974 -0.11862
Cr6 -0.11199 0.12765 0.08639
Cu1 0.00757 0.02735 0.00694
Pa1 -0.06534 -0.00622 0.16004
Pa2 0.04980 0.02366 -0.15040

strain yy -1%
stress -1.3718 -2.8460 -1.4568 0.0858 -0.0161 0.1703
ε∞ 5.667865 5.797232 6.968477 0.071440 0.028542 -0.072469
Li1 -0.00027 0.00449 0.00662
O1 -0.20301 0.26350 0.06738
O2 -0.04244 -0.34103 -0.25386
O3 0.03576 0.28463 0.17558
O4 0.24908 -0.23427 -0.06087
O5 0.04541 -0.33558 0.21862
O6 -0.04112 0.29264 -0.15913
O7 -0.01925 -0.02451 -0.10571
O8 0.02398 0.02747 0.11384
O9 0.01178 -0.17942 0.06565
O10 0.07636 0.30437 -0.25034
O11 -0.09446 -0.28032 0.24221
O12 -0.00483 0.18915 -0.07646
O13 0.05414 -0.01154 -0.09657
O14 0.11806 0.05991 0.00241
O15 0.00157 0.01295 -0.02515
O16 -0.01695 -0.03302 0.02414
O17 -0.02149 0.00660 0.08107
O18 0.08357 0.08215 0.02465
O19 -0.05885 0.01319 0.09485
O20 -0.08882 -0.08225 -0.02526
O21 0.01119 0.03029 -0.01651
O22 0.02921 -0.00471 -0.07671
O23 -0.14597 -0.08145 -0.00246
O24 0.00369 -0.01154 0.02772
Cr1 0.07685 -0.14128 0.44321
Cr2 -0.05965 0.19181 -0.40512
Cr3 -0.13385 0.13689 0.11029
Cr4 -0.05160 0.10765 -0.15760
Cr5 0.03162 -0.06678 0.13245
Cr6 0.12186 -0.12992 -0.09915
Cu1 -0.00851 -0.03138 -0.01028
Pa1 0.07068 0.00328 -0.16482
Pa2 -0.05375 -0.02191 0.15534

strain zz +1%
stress 0.9351 1.3632 3.1264 0.2123 0.0665 0.1586
ε∞ 5.662153 5.822752 7.014587 0.073475 0.028671 -0.076763
Li1 0.00235 -0.00034 0.01500
O1 0.01785 -0.00623 -0.01515
O2 0.03811 0.23627 0.24488
O3 -0.04287 -0.24287 -0.20487
O4 -0.04075 -0.01268 0.00631
O5 -0.04215 0.25351 -0.24760
O6 0.04513 -0.25637 0.20775
O7 0.07365 0.14458 0.45607
O8 -0.07798 -0.15290 -0.44148
O9 0.00831 0.22848 -0.13294
O10 -0.01045 -0.00701 0.10961
O11 0.01043 0.01599 -0.10854
O12 -0.01432 -0.23377 0.14462
O13 -0.00449 0.00679 0.05735
O14 0.00411 0.02673 0.00043
O15 -0.13522 0.01536 -0.03787
O16 -0.13731 -0.00383 0.12624
O17 0.01518 -0.04246 -0.26551
O18 0.01581 0.02296 0.00609
O19 0.01333 -0.01065 -0.05949
O20 -0.01595 -0.02416 -0.00376
O21 0.12939 0.00260 -0.14200
O22 -0.02785 0.03658 0.24528
O23 0.03110 0.00672 0.00531
O24 0.14824 -0.01956 0.05121
Cr1 -0.07385 -0.19183 0.00810
Cr2 0.06093 0.20136 0.02950
Cr3 0.08665 0.35996 0.00648
Cr4 -0.05695 -0.40996 -0.24120
Cr5 0.06172 0.42469 0.20900
Cr6 -0.09168 -0.35818 0.00123
Cu1 -0.00284 -0.01454 -0.01846
Pa1 0.09560 0.06295 0.07729
Pa2 -0.08326 -0.05821 -0.08884

strain zz -1%
stress -0.9987 -1.4659 -3.3197 -0.2338 -0.0645 -0.1737
ε∞ 5.672251 5.851506 6.996071 0.065529 0.027736 -0.072246
Li1 -0.00436 0.00063 -0.01627
O1 -0.01828 0.00710 0.01300
O2 -0.03967 -0.24884 -0.24907
O3 0.04579 0.25813 0.20192
O4 0.04306 0.01274 -0.00458
O5 0.04521 -0.26657 0.25412
O6 -0.04944 0.27113 -0.20765
O7 -0.08030 -0.15709 -0.48969
O8 0.08517 0.16554 0.47304
O9 -0.00535 -0.24199 0.12625
O10 0.00938 0.00681 -0.11029
O11 -0.00936 -0.01707 0.11050
O12 0.01262 0.24699 -0.13892
O13 0.00417 -0.00749 -0.05747
O14 -0.00448 -0.03123 0.00110
O15 0.13517 -0.01512 0.03277
O16 0.14360 0.00341 -0.12830
O17 -0.01166 0.05256 0.29075
O18 -0.01599 -0.02360 -0.00801
O19 -0.01336 0.01127 0.05962
O20 0.01659 0.02525 0.00493
O21 -0.13579 -0.00267 0.14538
O22 0.02495 -0.04536 -0.26798
O23 -0.03085 -0.00639 -0.00418
O24 -0.14770 0.01943 -0.04655
Cr1 0.08280 0.20330 -0.00714
Cr2 -0.07035 -0.21338 -0.03423
Cr3 -0.09499 -0.38899 -0.01986
Cr4 0.06161 0.43829 0.27123
Cr5 -0.06803 -0.45498 -0.23431
Cr6 0.09757 0.38776 0.00813
Cu1 0.00386 0.01598 0.01936
Pa1 -0.09533 -0.05867 -0.08673
Pa2 0.08372 0.05317 0.09918

strain yz +2%
stress 0.0000 -0.2189 0.3553 2.3875 0.3642 0.1575
ε∞ 5.675089 5.839510 7.019976 0.136017 0.019156 -0.075411
Li1 -0.01469 -0.00692 0.04288
O1 0.08524 -0.10611 -0.04927
O2 0.05634 0.45046 0.43381
O3 -0.04482 -0.38103 -0.41615
O4 -0.09302 0.10800 0.04063
O5 0.09300 -0.46320 0.47605
O6 -0.08065 0.40635 -0.46336
O7 0.07786 0.21234 0.40815
O8 -0.08315 -0.21307 -0.40541
O9 -0.00574 -0.32340 0.31697
O10 0.04181 0.27313 -0.15810
O11 -0.04882 -0.24865 0.13976
O12 0.01782 0.32930 -0.32238
O13 0.00300 0.02764 0.00987
O14 0.02658 0.00416 0.01282
O15 0.06484 0.01645 0.06228
O16 0.02447 0.00790 -0.03217
O17 0.00371 -0.11937 -0.23383
O18 0.05586 0.02903 0.02165
O19 0.00361 -0.03421 -0.00927
O20 -0.06143 -0.03340 -0.02585
O21 -0.02903 -0.01677 0.03838
O22 -0.01530 0.11860 0.22619
O23 -0.02254 -0.00568 0.00532
O24 -0.06583 -0.01780 -0.05924
Cr1 -0.05630 -0.67252 -0.35387
Cr2 0.05481 0.60773 0.36201
Cr3 0.13060 -0.32671 0.67549
Cr4 -0.19035 0.22430 -0.89218
Cr5 0.16772 -0.17144 0.88337
Cr6 -0.13624 0.29929 -0.67222
Cu1 0.02395 0.02080 -0.05094
Pa1 0.14998 0.01797 -0.11712
Pa2 -0.13331 -0.01314 0.10573

strain yz -2%
stress -0.0310 0.0989 -0.5370 -2.3818 -0.3789 -0.1649
ε∞ 5.662985 5.835725 6.995409 0.002484 0.037608 -0.073093
Li1 0.01297 0.00902 -0.04258
O1 -0.08857 0.11058 0.04811
O2 -0.06282 -0.49132 -0.47132
O3 0.05046 0.41808 0.45148
O4 0.09822 -0.11140 -0.03975
O5 -0.08487 0.42063 -0.43966
O6 0.07488 -0.36568 0.42804
O7 -0.08367 -0.21339 -0.43404
O8 0.08975 0.21446 0.43203
O9 0.00489 0.28807 -0.28853
O10 -0.04430 -0.24999 0.14071
O11 0.05057 0.22637 -0.12304
O12 -0.01510 -0.29356 0.29225
O13 -0.00251 -0.02630 -0.01310
O14 -0.02695 -0.00857 -0.01088
O15 -0.06469 -0.01544 -0.06579
O16 -0.02267 -0.00854 0.03039
O17 -0.00454 0.12553 0.25816
O18 -0.05731 -0.03116 -0.01939
O19 -0.00426 0.03273 0.01254
O20 0.06264 0.03530 0.02310
O21 0.02628 0.01713 -0.03576
O22 0.01701 -0.12379 -0.24910
O23 0.02228 0.00644 -0.00499
O24 0.06835 0.01696 0.06370
Cr1 0.06605 0.68943 0.40036
Cr2 -0.06485 -0.62096 -0.40860
Cr3 -0.14355 0.28565 -0.66926
Cr4 0.18921 -0.17354 0.88497
Cr5 -0.17019 0.12262 -0.87584
Cr6 0.14678 -0.25770 0.66403
Cu1 -0.02391 -0.02154 0.05060
Pa1 -0.15876 -0.01304 0.11545
Pa2 0.14316 0.00696 -0.10425

strain xz +2%
stress -0.1056 0.0179 0.0936 0.3721 1.7166 0.0507
ε∞ 5.667382 5.843165 7.072110 0.071908 0.081753 -0.073636
Li1 -0.00574 0.00225 0.00539
O1 -0.10101 0.06782 0.07869
O2 0.04685 0.05949 0.07385
O3 -0.03398 -0.03685 -0.04916
O4 0.09831 -0.05816 -0.08409
O5 -0.07711 0.08913 -0.07369
O6 0.05628 -0.06549 0.06791
O7 0.03404 0.03187 0.08544
O8 -0.03166 -0.03189 -0.08406
O9 -0.01591 -0.04978 0.05314
O10 0.00129 -0.00054 0.01460
O11 -0.00134 -0.01082 -0.00123
O12 0.02199 0.06403 -0.06803
O13 0.08781 -0.05569 -0.01678
O14 -0.00967 0.01909 -0.04322
O15 -0.41257 0.03319 -0.21685
O16 0.38065 -0.00062 -0.30467
O17 -0.05966 -0.04375 -0.12233
O18 0.00644 0.03773 0.00156
O19 -0.09977 0.06111 0.03147
O20 -0.00261 -0.03188 -0.00678
O21 -0.38039 -0.00152 0.33206
O22 0.05116 0.04257 0.11536
O23 0.00979 -0.02078 0.06409
O24 0.41198 -0.04393 0.22082
Cr1 0.88910 -0.05822 -0.23706
Cr2 -0.89341 0.05905 0.17716
Cr3 -0.03926 0.09316 0.30137
Cr4 0.05131 -0.19699 -0.05302
Cr5 -0.02857 0.15576 0.06986
Cr6 0.05114 -0.10387 -0.30028
Cu1 0.00011 -0.00712 -0.02635
Pa1 -0.11635 -0.00599 0.07122
Pa2 0.11076 0.00765 -0.07635

strain xz -2%
stress 0.0085 -0.0480 -0.1682 -0.3707 -1.6913 -0.0445
ε∞ 5.670121 5.832049 6.944697 0.067094 -0.024213 -0.074727
Li1 0.00464 -0.00200 -0.00466
O1 0.10144 -0.06614 -0.08033
O2 -0.04770 -0.06033 -0.07457
O3 0.03517 0.03797 0.05025
O4 -0.09737 0.05666 0.08501
O5 0.07620 -0.09055 0.07382
O6 -0.05527 0.06694 -0.06569
O7 -0.03397 -0.03496 -0.08232
O8 0.03211 0.03498 0.08114
O9 0.02019 0.04855 -0.06041
O10 -0.00226 -0.00146 -0.01109
O11 0.00236 0.01223 -0.00088
O12 -0.02542 -0.06304 0.07432
O13 -0.08843 0.05455 0.01526
O14 0.00800 -0.02153 0.04791
O15 0.44064 -0.03321 0.22151
O16 -0.35150 -0.00206 0.28239
O17 0.05400 0.04331 0.12657
O18 -0.01043 -0.03822 0.00142
O19 0.09888 -0.05923 -0.02974
O20 0.00717 0.03271 0.00329
O21 0.35223 0.00378 -0.30674
O22 -0.04480 -0.04059 -0.11722
O23 -0.00658 0.01998 -0.06639
O24 -0.43929 0.04483 -0.22658
Cr1 -0.88012 0.06505 0.18298
Cr2 0.88319 -0.06511 -0.12518
Cr3 0.03736 -0.09633 -0.30893
Cr4 -0.04520 0.19661 0.04769
Cr5 0.02226 -0.15554 -0.06475
Cr6 -0.05166 0.10741 0.30474
Cu1 -0.00143 0.00754 0.02267
Pa1 0.10273 -0.00996 -0.04946
Pa2 -0.09714 0.00717 0.05401

strain xy +2%
stress 0.0839 -0.3907 0.3109 0.1560 0.0534 2.4498
ε∞ 5.646609 5.788647 6.988946 0.071946 0.027875 -0.037974
Li1 0.06164 0.02538 0.00504
O1 -0.40264 0.42333 0.10582
O2 0.09429 0.08647 0.05967
O3 -0.08946 -0.07136 -0.02169
O4 0.35335 -0.39700 -0.08672
O5 0.04358 -0.09883 0.08490
O6 -0.03166 0.07346 -0.08430
O7 -0.02611 0.01696 0.03736
O8 0.02581 -0.02865 -0.05444
O9 0.03563 -0.00574 0.01707
O10 0.00083 0.01283 -0.04362
O11 -0.00758 -0.00353 0.03944
O12 -0.03884 0.00245 -0.01922
O13 0.25345 -0.12656 -0.16851
O14 -0.30440 -0.14214 0.02306
O15 0.02332 -0.04084 -0.00585
O16 -0.06218 -0.04101 0.04564
O17 0.01666 0.01427 -0.07981
O18 -0.33558 -0.24422 -0.00461
O19 -0.28560 0.14685 0.16785
O20 0.34405 0.23998 0.00426
O21 0.06333 0.04476 -0.05132
O22 -0.01680 -0.00873 0.08857
O23 0.33249 0.18330 -0.01233
O24 -0.04246 0.03756 -0.00531
Cr1 -0.15807 -0.23274 0.03391
Cr2 0.16469 0.21344 -0.02866
Cr3 -0.67363 0.31181 0.19309
Cr4 0.90822 0.11748 -0.22953
Cr5 -0.91290 -0.07564 0.20769
Cr6 0.74972 -0.32641 -0.21200
Cu1 -0.10174 -0.07750 -0.02839
Pa1 -0.19045 -0.03620 0.07310
Pa2 0.20901 0.00680 -0.05009

strain xy -2%
stress -0.2537 0.2558 -0.3529 -0.1662 -0.0423 -2.4510
ε∞ 5.690953 5.886495 7.024728 0.065284 0.028023 -0.111106
Li1 -0.06181 -0.03093 -0.00466
O1 0.37142 -0.38812 -0.09504
O2 -0.09411 -0.08523 -0.06199
O3 0.08984 0.07075 0.02381
O4 -0.32206 0.36937 0.07718
O5 -0.04376 0.09636 -0.08293
O6 0.03253 -0.07130 0.08406
O7 0.02702 -0.01221 -0.03735
O8 -0.02683 0.02304 0.05386
O9 -0.03363 0.00521 -0.01725
O10 0.00865 -0.02406 0.04007
O11 -0.00295 0.01510 -0.03486
O12 0.03760 -0.00256 0.02014
O13 -0.23670 0.12156 0.14951
O14 0.32548 0.13748 -0.02236
O15 -0.02794 0.04336 0.00586
O16 0.05786 0.03869 -0.04455
O17 -0.02408 -0.02128 0.07945
O18 0.35908 0.25909 0.00633
O19 0.26669 -0.14122 -0.14924
O20 -0.36684 -0.25337 -0.00654
O21 -0.05864 -0.04247 0.05008
O22 0.02383 0.01659 -0.08784
O23 -0.35643 -0.18739 0.01385
O24 0.04858 -0.04046 0.00595
Cr1 0.15522 0.22876 -0.03064
Cr2 -0.16354 -0.20830 0.02431
Cr3 0.66928 -0.27286 -0.18922
Cr4 -0.91587 -0.17024 0.21664
Cr5 0.91915 0.12879 -0.19418
Cr6 -0.74466 0.28230 0.20391
Cu1 0.10207 0.08863 0.02618
Pa1 0.19654 0.05443 -0.09005
Pa2 -0.21099 -0.02749 0.06756
```

For the strain xx, ε∞ xx has the slope (5.713537 − 5.622575)/0.02 = 4.5481. The slope of the inverse is −ε∞⁻¹ (slope) ε∞⁻¹. Here and for the indices, ε∞ is the unstrained one of the permittivity's run, from a mesh of 5×3×3, whose xx, yy, zz, yz, xz and xy are 5.6664, 5.8355, 7.0049, 0.0689, 0.0281, -0.0747. With the light's pairs xx, yy, zz, yz, xz and xy as rows and the strains as columns, and averaged over the symmetry, p with the atoms held is:

```
-0.142   0.001   0.016  -0.009   0.003   0.033
-0.032  -0.118   0.043  -0.001  -0.008   0.071
-0.021  -0.077  -0.019  -0.011  -0.064   0.018
-0.002   0.008  -0.010  -0.081  -0.003  -0.005
 0.000   0.001  -0.001   0.011  -0.066   0.000
-0.013   0.005   0.008   0.002   0.000  -0.054
```

The strain's forces shift the atoms by the inverse of the force constants times those forces, and the Raman tensors turn the shifts into a further change of ε∞, 4π/V times their product. That adds:

```
 0.238   0.192   0.163   0.009   0.027   0.016
 0.232   0.212   0.158   0.028   0.075  -0.023
 0.138   0.142   0.266   0.032   0.112   0.006
-0.001   0.018   0.018   0.070   0.020   0.029
 0.030   0.025   0.030  -0.022   0.066   0.021
 0.006  -0.022   0.007   0.013  -0.009   0.033
```

So the whole tensor is:

```
 0.096   0.193   0.179  -0.001   0.030   0.049
 0.200   0.094   0.200   0.027   0.067   0.048
 0.117   0.064   0.247   0.021   0.048   0.025
-0.003   0.026   0.008  -0.011   0.017   0.025
 0.030   0.027   0.028  -0.012  -0.001   0.021
-0.007  -0.016   0.015   0.015  -0.009  -0.021
```

The strain xx was repeated from a mesh of 7×5×4, which returned these values of ε∞ for its two senses:

```
5.713757 5.847939 7.017754 0.070205 0.028608 -0.071290
5.623136 5.826697 6.997302 0.067857 0.027726 -0.078359
```

Its largest entry is p₃₃ = 0.247. The tests of the frequencies move the ions' part by up to 0.0007, and the Raman tensors' error by up to 0.0227. That repeat moves its column by up to 0.0005. In quadrature, and rounded up, that is ±0.023. The cutoff and the size of the strains weren't tested.

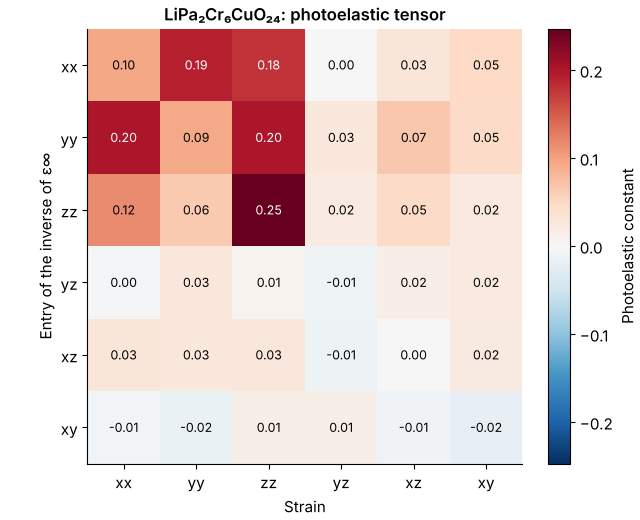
The photoelastic constants of polymorph S134 of LiPa2Cr6CuO24, with the atoms free: the change of each entry of the inverse of ε∞ for each strain.

The same stresses and forces give the elastic constants in GPa, with the atoms free:

```
 84.6   36.7   41.0    4.8   -9.7    1.3
 36.7   69.0   22.4    1.3    2.3   -5.0
 41.0   22.4  106.4    6.1   -3.8   10.8
  4.8    1.3    6.1   31.8    9.8    9.1
 -9.7    2.3   -3.8    9.8   23.9    3.6
  1.3   -5.0   10.8    9.1    3.6   32.3
```

Their inverse gives the strains for a pressure of 1 GPa as -0.5541, -0.9684, -0.5548, 0.3412, -0.3592, 0.0004%. Through p, ε∞ then changes by 0.11274, 0.11227 and 0.13511 along x, y and z, and over 2n that is 0.02368, 0.02324 and 0.02552 in the index for each GPa.

Sound bends light in proportion to n⁶p²/ρv³. The density ρ is 4548 kg/m³, and the speed v of a compression along each axis, taken as √(C/ρ) with that axis's own constant, is 4312, 3896 and 4836 m/s. With the light's polarisation as rows and the sound's direction as columns, the figures in 10⁻¹⁵ s³/kg are:

```
 4.58  25.19  11.29
21.87   6.54  15.53
12.84   5.30  40.82
```

That leaves out the coupling to shear waves along an axis of low symmetry.

The error bars are numerical, and rounded up. They leave out the functional's own error, which is usually the larger, and all effects of temperature.

```
Our DFT code, r²SCAN+rVV10, the stress and forces of a strained cell: 34 atoms (P1 at rest), 7×5×5 k-points, 500 eV, 25 s (median of 12 runs) on one NVIDIA GB200 GPU
Our DFT code, r²SCAN, ε∞ of a strained cell: 34 atoms (P1 at rest), 5×3×3 k-points, 500 eV, 89 s (median of 12 runs) on one NVIDIA GB200 GPU
Our DFT code, r²SCAN, ε∞ of a strained cell, from a finer mesh: 34 atoms (P1 at rest), 7×5×4 k-points, 500 eV, 3.4 min (median of 2 runs) on one NVIDIA GB200 GPU
```
